# Absorption with the atoms in motion: HgXe2F6, polymorph S1

The nominal charges in HgXe2F6 are Hg +2, Xe +2 and F -1.

## Absorption with the atoms in motion, of HgXe2F6 in polymorph S1

Structure: S1 (Pm), 54 atoms

Displacing a supercell's atoms lets light drive transitions that the static crystal forbids, by momentum or by symmetry, and it shifts and smears the allowed ones. So the independent-particle spectrum of the main supercell of 108 atoms, from the calculation of the gap against temperature, is compared at rest and as displaced for 300 K. Each is VASP's, in r²SCAN+rVV10 at the held density, on a 5×5×1 mesh of 13 distinct wave vectors, with Gaussians of 0.1 eV. It is used up to 5.75 eV, within which the empty bands cover every transition. The density comes from one wave vector and the mesh need not have the crystal's symmetry, so directions that should be alike can differ a little.

### At rest

The least gap on the mesh is 1.7450 eV. VASP printed these diagonal components:

```
  frequency dependent IMAGINARY DIELECTRIC FUNCTION (independent particle, no local field effects) density-density
     E(ev)      X         Y         Z
    0.500000    0.000000    0.000000    0.000000
    0.600000    0.000000    0.000000    0.000000
    0.700000    0.000000    0.000000    0.000000
    0.800000    0.000000    0.000000    0.000000
    0.900000    0.000000    0.000000    0.000000
    1.000000    0.000000    0.000000    0.000000
    1.100000    0.000000    0.000000    0.000000
    1.200000    0.000000    0.000000    0.000000
    1.300000    0.000000    0.000000    0.000000
    1.400000    0.000000    0.000000    0.000000
    1.500000    0.000000    0.000000    0.000000
    1.600000    0.000000    0.000000    0.000000
    1.700000    0.000000    0.000000    0.000001
    1.800000    0.000021    0.000001    0.000148
    1.900000    0.000330    0.000063    0.003731
    2.000000    0.000938    0.001056    0.015827
    2.100000    0.004874    0.010855    0.032030
    2.200000    0.035495    0.135184    0.044083
    2.300000    0.059930    0.385990    0.060622
    2.400000    0.036834    0.267480    0.092812
    2.500000    0.024018    0.074394    0.112484
    2.600000    0.035171    0.037337    0.056469
    2.700000    0.050743    0.092562    0.059963
    2.800000    0.105552    0.145618    0.072611
    2.900000    0.129573    0.128323    0.116167
    3.000000    0.102673    0.333619    0.150044
    3.100000    0.154895    0.393613    0.152394
    3.200000    0.205675    0.287878    0.218009
    3.300000    0.203997    0.298602    0.355661
    3.400000    0.204103    0.289264    0.348424
    3.500000    0.227820    0.300659    0.450760
    3.600000    0.229232    0.342877    0.674157
    3.700000    0.217776    0.400257    0.686571
    3.800000    0.232728    0.351822    0.525921
    3.900000    0.361937    0.317632    0.652977
    4.000000    0.454827    0.397744    0.981948
    4.100000    0.504760    0.520854    1.052356
    4.200000    0.598175    0.578482    1.141820
    4.300000    0.532232    0.570708    1.233453
    4.400000    0.554265    0.532879    1.303318
    4.500000    0.658161    0.466526    1.506592
    4.600000    0.681377    0.408417    1.486515
    4.700000    0.617322    0.324352    1.648022
    4.800000    0.632886    0.458840    1.939042
    4.900000    0.622865    0.610951    1.889511
    5.000000    0.586177    0.632346    2.046240
    5.100000    0.683012    0.630370    2.636420
    5.200000    0.969631    0.836771    4.017499
    5.300000    1.068200    0.845517    5.753029
    5.400000    1.108988    0.930468    7.221609
    5.500000    1.152237    1.110821    9.149491
    5.600000    1.115032    1.085452   12.306885
    5.700000    1.148760    1.150978   18.217571
```

### At 300 K, pattern 1, forward

The least gap on the mesh is 1.2032 eV. VASP printed these diagonal components:

```
  frequency dependent IMAGINARY DIELECTRIC FUNCTION (independent particle, no local field effects) density-density
     E(ev)      X         Y         Z
    0.500000    0.000000    0.000000    0.000000
    0.600000    0.000000    0.000000    0.000000
    0.700000    0.000000    0.000000    0.000000
    0.800000    0.000000    0.000000    0.000000
    0.900000    0.000000    0.000000    0.000000
    1.000000    0.000015    0.000012    0.000067
    1.100000    0.000353    0.000293    0.001620
    1.200000    0.001168    0.001042    0.005362
    1.300000    0.000528    0.000630    0.002497
    1.400000    0.000070    0.001408    0.001234
    1.500000    0.000388    0.011876    0.012317
    1.600000    0.001105    0.024192    0.025820
    1.700000    0.001920    0.025808    0.016842
    1.800000    0.006959    0.035012    0.018954
    1.900000    0.018917    0.036900    0.046715
    2.000000    0.022580    0.071922    0.053824
    2.100000    0.033878    0.167217    0.063318
    2.200000    0.041332    0.189730    0.098634
    2.300000    0.074244    0.140175    0.159104
    2.400000    0.080963    0.131171    0.143618
    2.500000    0.074982    0.111408    0.123980
    2.600000    0.108038    0.116081    0.159728
    2.700000    0.156661    0.133538    0.193937
    2.800000    0.146421    0.183904    0.218837
    2.900000    0.145210    0.280438    0.285726
    3.000000    0.175634    0.332609    0.388935
    3.100000    0.228670    0.298984    0.455781
    3.200000    0.284045    0.323792    0.508343
    3.300000    0.328813    0.395414    0.636073
    3.400000    0.365114    0.386532    0.799418
    3.500000    0.420004    0.407131    0.923953
    3.600000    0.444092    0.423875    1.070844
    3.700000    0.474803    0.453107    1.151320
    3.800000    0.554559    0.510705    1.194820
    3.900000    0.578811    0.530495    1.309382
    4.000000    0.625473    0.578223    1.360835
    4.100000    0.679453    0.627233    1.396961
    4.200000    0.739824    0.602933    1.550538
    4.300000    0.708110    0.589818    1.671271
    4.400000    0.643046    0.601750    1.769703
    4.500000    0.697027    0.649576    1.922245
    4.600000    0.746437    0.680281    2.043621
    4.700000    0.763653    0.699952    2.354750
    4.800000    0.853780    0.746307    3.384684
    4.900000    0.924626    0.786809    5.354736
    5.000000    0.978199    0.832413    7.701852
    5.100000    1.045412    0.851309    9.593438
    5.200000    1.053588    0.857379   10.345678
    5.300000    1.013064    0.846577   11.289102
    5.400000    1.003321    0.835119   12.730737
    5.500000    1.023688    0.810115   13.896360
    5.600000    0.987101    0.774984   14.630418
    5.700000    0.932782    0.769554   14.426487
```

### At 300 K, pattern 1, reversed

The least gap on the mesh is 1.4244 eV. VASP printed these diagonal components:

```
  frequency dependent IMAGINARY DIELECTRIC FUNCTION (independent particle, no local field effects) density-density
     E(ev)      X         Y         Z
    0.500000    0.000000    0.000000    0.000000
    0.600000    0.000000    0.000000    0.000000
    0.700000    0.000000    0.000000    0.000000
    0.800000    0.000000    0.000000    0.000000
    0.900000    0.000000    0.000000    0.000000
    1.000000    0.000000    0.000000    0.000000
    1.100000    0.000000    0.000000    0.000000
    1.200000    0.000000    0.000000    0.000000
    1.300000    0.000010    0.000003    0.000055
    1.400000    0.000350    0.000081    0.001132
    1.500000    0.001839    0.000845    0.003561
    1.600000    0.005784    0.015136    0.007352
    1.700000    0.024924    0.089399    0.026022
    1.800000    0.034323    0.109503    0.041805
    1.900000    0.046937    0.109480    0.091188
    2.000000    0.052420    0.138062    0.117219
    2.100000    0.066723    0.204151    0.157558
    2.200000    0.088730    0.239986    0.195658
    2.300000    0.095093    0.190856    0.228116
    2.400000    0.114232    0.245209    0.287900
    2.500000    0.141365    0.333747    0.362024
    2.600000    0.187394    0.364647    0.464866
    2.700000    0.204979    0.347332    0.520950
    2.800000    0.199488    0.338443    0.530307
    2.900000    0.216725    0.352460    0.563563
    3.000000    0.253081    0.377775    0.659854
    3.100000    0.274670    0.377760    0.834000
    3.200000    0.303175    0.382467    0.997360
    3.300000    0.316373    0.370426    1.055467
    3.400000    0.322871    0.346674    1.131123
    3.500000    0.346304    0.350269    1.228701
    3.600000    0.365052    0.380304    1.277037
    3.700000    0.360388    0.366366    1.355663
    3.800000    0.410831    0.364145    1.497614
    3.900000    0.474224    0.455150    1.690444
    4.000000    0.509786    0.488738    1.812620
    4.100000    0.597189    0.496329    1.955134
    4.200000    0.642318    0.549919    2.072291
    4.300000    0.664649    0.601005    2.139758
    4.400000    0.707696    0.601524    2.115870
    4.500000    0.688512    0.596306    2.424997
    4.600000    0.681719    0.593018    2.993390
    4.700000    0.695462    0.613119    3.662379
    4.800000    0.736858    0.633838    4.597209
    4.900000    0.786980    0.688164    5.613543
    5.000000    0.857241    0.743333    6.997103
    5.100000    0.864670    0.732083    8.529025
    5.200000    0.883580    0.764253    9.328073
    5.300000    0.896435    0.809738    9.738732
    5.400000    0.886555    0.818371   10.648867
    5.500000    0.905016    0.777562   11.878018
    5.600000    0.940242    0.771727   12.661230
    5.700000    0.956575    0.761160   12.813082
```

### At 300 K, pattern 2, forward

The least gap on the mesh is 0.9106 eV. VASP printed these diagonal components:

```
  frequency dependent IMAGINARY DIELECTRIC FUNCTION (independent particle, no local field effects) density-density
     E(ev)      X         Y         Z
    0.500000    0.000000    0.000000    0.000000
    0.600000    0.000000    0.000000    0.000000
    0.700000    0.000000    0.000000    0.000000
    0.800000    0.000004    0.000001    0.000009
    0.900000    0.000186    0.000048    0.000399
    1.000000    0.001462    0.000376    0.003095
    1.100000    0.001637    0.000635    0.003445
    1.200000    0.000900    0.003074    0.001764
    1.300000    0.001789    0.008071    0.005450
    1.400000    0.003064    0.013689    0.009784
    1.500000    0.003271    0.011468    0.004951
    1.600000    0.006361    0.019738    0.006823
    1.700000    0.008964    0.037505    0.015231
    1.800000    0.009551    0.060475    0.024203
    1.900000    0.018405    0.077292    0.033675
    2.000000    0.040646    0.130752    0.058109
    2.100000    0.046392    0.116793    0.069804
    2.200000    0.054816    0.099226    0.085008
    2.300000    0.093329    0.186824    0.116017
    2.400000    0.110863    0.256881    0.153176
    2.500000    0.123292    0.200674    0.219803
    2.600000    0.148910    0.243323    0.286542
    2.700000    0.172432    0.278015    0.352224
    2.800000    0.198258    0.290762    0.394315
    2.900000    0.220339    0.330847    0.437110
    3.000000    0.250116    0.357510    0.541248
    3.100000    0.298392    0.418847    0.688843
    3.200000    0.303259    0.411283    0.766396
    3.300000    0.286520    0.350535    0.852664
    3.400000    0.301260    0.351944    0.953490
    3.500000    0.345114    0.370019    0.999861
    3.600000    0.394527    0.386814    1.055629
    3.700000    0.449260    0.429142    1.218985
    3.800000    0.473063    0.467183    1.387679
    3.900000    0.502152    0.488136    1.522977
    4.000000    0.554943    0.498287    1.594071
    4.100000    0.589119    0.517440    1.729125
    4.200000    0.617758    0.529085    1.801753
    4.300000    0.670157    0.578066    1.832121
    4.400000    0.756893    0.640699    2.134463
    4.500000    0.798548    0.669151    2.823916
    4.600000    0.796543    0.703777    3.891125
    4.700000    0.762353    0.694396    5.472333
    4.800000    0.796070    0.686972    7.209030
    4.900000    0.850601    0.702973    7.886576
    5.000000    0.897130    0.729107    8.210181
    5.100000    0.926108    0.769817    8.799661
    5.200000    0.949351    0.779153    9.887824
    5.300000    0.969296    0.785667   10.423437
    5.400000    0.981193    0.815689   11.059308
    5.500000    0.945101    0.807911   12.103550
    5.600000    0.903401    0.744039   12.168442
    5.700000    0.870338    0.700753   12.073587
```

### At 300 K, pattern 2, reversed

The least gap on the mesh is 0.7856 eV. VASP printed these diagonal components:

```
  frequency dependent IMAGINARY DIELECTRIC FUNCTION (independent particle, no local field effects) density-density
     E(ev)      X         Y         Z
    0.500000    0.000000    0.000000    0.000001
    0.600000    0.000013    0.000033    0.000167
    0.700000    0.000433    0.001051    0.005374
    0.800000    0.001929    0.004604    0.023725
    0.900000    0.001727    0.002807    0.017075
    1.000000    0.002752    0.002014    0.012275
    1.100000    0.008508    0.014988    0.025248
    1.200000    0.013739    0.029393    0.049726
    1.300000    0.012067    0.046875    0.050112
    1.400000    0.012728    0.055527    0.044472
    1.500000    0.013914    0.024349    0.051508
    1.600000    0.012276    0.031466    0.045059
    1.700000    0.015532    0.046677    0.027569
    1.800000    0.020134    0.042594    0.023689
    1.900000    0.026531    0.056742    0.044346
    2.000000    0.030070    0.058142    0.062652
    2.100000    0.034076    0.079673    0.060012
    2.200000    0.047797    0.119553    0.088807
    2.300000    0.074042    0.153071    0.148141
    2.400000    0.082105    0.203841    0.165087
    2.500000    0.076254    0.220644    0.144321
    2.600000    0.089359    0.203356    0.168588
    2.700000    0.122803    0.213276    0.212807
    2.800000    0.154644    0.203646    0.273443
    2.900000    0.176117    0.195165    0.353562
    3.000000    0.207277    0.264999    0.449356
    3.100000    0.244479    0.351355    0.510181
    3.200000    0.283074    0.352247    0.560487
    3.300000    0.295875    0.317852    0.652920
    3.400000    0.334867    0.358675    0.750921
    3.500000    0.397515    0.390085    0.829796
    3.600000    0.413313    0.430766    0.911558
    3.700000    0.478970    0.472578    1.018538
    3.800000    0.495600    0.491733    1.139753
    3.900000    0.478172    0.524212    1.218701
    4.000000    0.577398    0.558594    1.346851
    4.100000    0.667504    0.562156    1.551875
    4.200000    0.654057    0.552238    1.701672
    4.300000    0.670227    0.585355    1.779332
    4.400000    0.626959    0.605311    1.766143
    4.500000    0.678401    0.623079    1.852183
    4.600000    0.744314    0.639260    2.098342
    4.700000    0.801818    0.688684    2.464425
    4.800000    0.849931    0.724395    3.280401
    4.900000    0.852234    0.720938    4.745804
    5.000000    0.927964    0.740371    6.834321
    5.100000    0.979538    0.750962    8.706974
    5.200000    0.972369    0.780898    9.596208
    5.300000    0.973565    0.811564    9.980808
    5.400000    0.973491    0.818582   10.387714
    5.500000    0.987361    0.817690   11.189856
    5.600000    1.010243    0.798721   12.562067
    5.700000    0.984741    0.732665   14.510010
```

### The onset and the weight

VASP's data file has the same curves more finely. Averaged over the three directions, over steps of 0.02 eV, and over each pair of arrangements, they are:

```
E (eV), at rest, pattern 1, pattern 2
0.62 0.0000 0.0000 0.0001
0.64 0.0000 0.0000 0.0002
0.66 0.0000 0.0000 0.0004
0.68 0.0000 0.0000 0.0007
0.70 0.0000 0.0000 0.0012
0.72 0.0000 0.0000 0.0018
0.74 0.0000 0.0000 0.0026
0.76 0.0000 0.0000 0.0035
0.78 0.0000 0.0000 0.0044
0.80 0.0000 0.0000 0.0050
0.82 0.0000 0.0000 0.0054
0.84 0.0000 0.0000 0.0053
0.86 0.0000 0.0000 0.0049
0.88 0.0000 0.0000 0.0043
0.90 0.0000 0.0000 0.0037
0.92 0.0000 0.0000 0.0032
0.94 0.0000 0.0000 0.0029
0.96 0.0000 0.0000 0.0029
0.98 0.0000 0.0000 0.0032
1.00 0.0000 0.0000 0.0037
1.02 0.0000 0.0000 0.0044
1.04 0.0000 0.0001 0.0053
1.06 0.0000 0.0001 0.0064
1.08 0.0000 0.0002 0.0076
1.10 0.0000 0.0004 0.0091
1.12 0.0000 0.0006 0.0107
1.14 0.0000 0.0008 0.0123
1.16 0.0000 0.0010 0.0139
1.18 0.0000 0.0012 0.0153
1.20 0.0000 0.0013 0.0164
1.22 0.0000 0.0013 0.0174
1.24 0.0000 0.0012 0.0181
1.26 0.0000 0.0010 0.0189
1.28 0.0000 0.0008 0.0197
1.30 0.0000 0.0006 0.0207
1.32 0.0000 0.0005 0.0219
1.34 0.0000 0.0004 0.0230
1.36 0.0000 0.0003 0.0237
1.38 0.0000 0.0005 0.0238
1.40 0.0000 0.0007 0.0232
1.42 0.0000 0.0012 0.0221
1.44 0.0000 0.0018 0.0207
1.46 0.0000 0.0027 0.0195
1.48 0.0000 0.0038 0.0187
1.50 0.0000 0.0051 0.0183
1.52 0.0000 0.0065 0.0183
1.54 0.0000 0.0080 0.0186
1.56 0.0000 0.0095 0.0190
1.58 0.0000 0.0112 0.0196
1.60 0.0000 0.0133 0.0203
1.62 0.0000 0.0158 0.0211
1.64 0.0000 0.0190 0.0220
1.66 0.0000 0.0227 0.0231
1.68 0.0000 0.0268 0.0241
1.70 0.0000 0.0308 0.0252
1.72 0.0000 0.0343 0.0263
1.74 0.0000 0.0369 0.0273
1.76 0.0000 0.0387 0.0283
1.78 0.0000 0.0399 0.0292
1.80 0.0000 0.0411 0.0301
1.82 0.0001 0.0429 0.0313
1.84 0.0003 0.0456 0.0330
1.86 0.0005 0.0493 0.0354
1.88 0.0008 0.0537 0.0387
1.90 0.0014 0.0583 0.0429
1.92 0.0021 0.0626 0.0476
1.94 0.0030 0.0663 0.0525
1.96 0.0039 0.0694 0.0570
1.98 0.0049 0.0724 0.0607
2.00 0.0060 0.0761 0.0633
2.02 0.0070 0.0810 0.0650
2.04 0.0083 0.0875 0.0659
2.06 0.0099 0.0958 0.0664
2.08 0.0124 0.1054 0.0670
2.10 0.0160 0.1154 0.0678
2.12 0.0214 0.1249 0.0692
2.14 0.0291 0.1328 0.0711
2.16 0.0398 0.1383 0.0739
2.18 0.0539 0.1413 0.0776
2.20 0.0718 0.1423 0.0826
2.22 0.0928 0.1421 0.0892
2.24 0.1154 0.1420 0.0973
2.26 0.1373 0.1428 0.1069
2.28 0.1558 0.1448 0.1176
2.30 0.1684 0.1480 0.1285
2.32 0.1734 0.1518 0.1389
2.34 0.1708 0.1559 0.1478
2.36 0.1616 0.1598 0.1547
2.38 0.1480 0.1636 0.1594
2.40 0.1324 0.1672 0.1619
2.42 0.1169 0.1708 0.1628
2.44 0.1027 0.1748 0.1627
2.46 0.0904 0.1794 0.1625
2.48 0.0797 0.1848 0.1629
2.50 0.0704 0.1913 0.1643
2.52 0.0621 0.1989 0.1670
2.54 0.0550 0.2073 0.1712
2.56 0.0493 0.2163 0.1766
2.58 0.0452 0.2251 0.1830
2.60 0.0431 0.2334 0.1900
2.62 0.0433 0.2407 0.1973
2.64 0.0460 0.2468 0.2047
2.66 0.0511 0.2519 0.2118
2.68 0.0586 0.2561 0.2187
2.70 0.0678 0.2595 0.2252
2.72 0.0780 0.2622 0.2314
2.74 0.0879 0.2641 0.2371
2.76 0.0966 0.2656 0.2424
2.78 0.1032 0.2672 0.2475
2.80 0.1078 0.2697 0.2525
2.82 0.1108 0.2736 0.2578
2.84 0.1129 0.2795 0.2636
2.86 0.1154 0.2874 0.2702
2.88 0.1191 0.2968 0.2774
2.90 0.1249 0.3074 0.2856
2.92 0.1334 0.3187 0.2947
2.94 0.1450 0.3303 0.3051
2.96 0.1600 0.3420 0.3169
2.98 0.1773 0.3535 0.3303
3.00 0.1953 0.3646 0.3451
3.02 0.2119 0.3751 0.3610
3.04 0.2247 0.3849 0.3770
3.06 0.2325 0.3941 0.3925
3.08 0.2350 0.4028 0.4065
3.10 0.2335 0.4117 0.4185
3.12 0.2303 0.4210 0.4282
3.14 0.2275 0.4313 0.4356
3.16 0.2272 0.4424 0.4407
3.18 0.2304 0.4543 0.4440
3.20 0.2374 0.4665 0.4461
3.22 0.2474 0.4784 0.4475
3.24 0.2589 0.4895 0.4489
3.26 0.2703 0.4996 0.4510
3.28 0.2798 0.5087 0.4544
3.30 0.2859 0.5171 0.4595
3.32 0.2882 0.5250 0.4665
3.34 0.2873 0.5329 0.4753
3.36 0.2845 0.5410 0.4856
3.38 0.2817 0.5495 0.4969
3.40 0.2808 0.5587 0.5085
3.42 0.2830 0.5685 0.5199
3.44 0.2891 0.5791 0.5304
3.46 0.2989 0.5901 0.5398
3.48 0.3116 0.6014 0.5480
3.50 0.3265 0.6127 0.5554
3.52 0.3428 0.6238 0.5623
3.54 0.3602 0.6342 0.5696
3.56 0.3784 0.6438 0.5777
3.58 0.3970 0.6525 0.5874
3.60 0.4153 0.6602 0.5989
3.62 0.4314 0.6670 0.6124
3.64 0.4430 0.6733 0.6277
3.66 0.4480 0.6795 0.6442
3.68 0.4450 0.6862 0.6612
3.70 0.4346 0.6937 0.6778
3.72 0.4190 0.7024 0.6934
3.74 0.4017 0.7127 0.7076
3.76 0.3864 0.7249 0.7204
3.78 0.3755 0.7393 0.7319
3.80 0.3706 0.7555 0.7425
3.82 0.3721 0.7732 0.7524
3.84 0.3802 0.7912 0.7620
3.86 0.3950 0.8089 0.7711
3.88 0.4166 0.8252 0.7801
3.90 0.4445 0.8396 0.7891
3.92 0.4776 0.8522 0.7987
3.94 0.5135 0.8635 0.8097
3.96 0.5494 0.8740 0.8226
3.98 0.5826 0.8847 0.8378
4.00 0.6112 0.8960 0.8551
4.02 0.6344 0.9080 0.8736
4.04 0.6528 0.9205 0.8920
4.06 0.6676 0.9332 0.9090
4.08 0.6803 0.9459 0.9238
4.10 0.6928 0.9587 0.9361
4.12 0.7064 0.9718 0.9460
4.14 0.7219 0.9853 0.9543
4.16 0.7392 0.9992 0.9617
4.18 0.7568 1.0130 0.9688
4.20 0.7726 1.0262 0.9761
4.22 0.7841 1.0381 0.9837
4.24 0.7899 1.0479 0.9916
4.26 0.7898 1.0552 1.0001
4.28 0.7852 1.0600 1.0092
4.30 0.7789 1.0623 1.0193
4.32 0.7738 1.0630 1.0303
4.34 0.7724 1.0632 1.0424
4.36 0.7759 1.0641 1.0559
4.38 0.7844 1.0671 1.0710
4.40 0.7970 1.0735 1.0886
4.42 0.8127 1.0840 1.1096
4.44 0.8301 1.0987 1.1349
4.46 0.8478 1.1173 1.1653
4.48 0.8640 1.1391 1.2009
4.50 0.8768 1.1632 1.2411
4.52 0.8844 1.1884 1.2850
4.54 0.8857 1.2138 1.3313
4.56 0.8809 1.2391 1.3791
4.58 0.8711 1.2643 1.4282
4.60 0.8588 1.2898 1.4791
4.62 0.8469 1.3168 1.5333
4.64 0.8388 1.3464 1.5926
4.66 0.8376 1.3801 1.6588
4.68 0.8456 1.4193 1.7328
4.70 0.8638 1.4654 1.8144
4.72 0.8909 1.5197 1.9021
4.74 0.9237 1.5829 1.9934
4.76 0.9574 1.6553 2.0848
4.78 0.9872 1.7366 2.1735
4.80 1.0097 1.8259 2.2574
4.82 1.0239 1.9220 2.3359
4.84 1.0311 2.0240 2.4097
4.86 1.0342 2.1310 2.4810
4.88 1.0368 2.2428 2.5525
4.90 1.0413 2.3595 2.6268
4.92 1.0485 2.4814 2.7055
4.94 1.0577 2.6089 2.7891
4.96 1.0676 2.7418 2.8766
4.98 1.0775 2.8790 2.9664
5.00 1.0885 3.0183 3.0565
5.02 1.1041 3.1557 3.1455
5.04 1.1295 3.2868 3.2331
5.06 1.1709 3.4068 3.3195
5.08 1.2330 3.5122 3.4048
5.10 1.3180 3.6017 3.4887
5.12 1.4241 3.6758 3.5697
5.14 1.5465 3.7369 3.6459
5.16 1.6779 3.7879 3.7149
5.18 1.8110 3.8320 3.7755
5.20 1.9410 3.8720 3.8271
5.22 2.0661 3.9106 3.8704
5.24 2.1880 3.9504 3.9066
5.26 2.3096 3.9938 3.9375
5.28 2.4324 4.0430 3.9648
5.30 2.5553 4.0995 3.9908
5.32 2.6745 4.1641 4.0174
5.34 2.7860 4.2367 4.0472
5.36 2.8889 4.3163 4.0821
5.38 2.9870 4.4006 4.1239
5.40 3.0878 4.4871 4.1731
5.42 3.1998 4.5731 4.2292
5.44 3.3287 4.6564 4.2904
5.46 3.4751 4.7359 4.3539
5.48 3.6354 4.8110 4.4165
5.50 3.8045 4.8815 4.4749
5.52 3.9789 4.9468 4.5271
5.54 4.1602 5.0057 4.5731
5.56 4.3557 5.0564 4.6145
5.58 4.5775 5.0972 4.6550
5.60 4.8390 5.1269 4.6982
5.62 5.1503 5.1453 4.7470
5.64 5.5146 5.1528 4.8021
5.66 5.9265 5.1496 4.8617
5.68 6.3735 5.1354 4.9219
5.70 6.8392 5.1091 4.9782
5.72 7.3068 5.0694 5.0263
```

Each is summed from zero, a row standing for 0.01 eV on either side, and the table gives the photon energy by which the area reaches each value. Areas are used since the mesh leaves spikes in the curve itself.

| Area under ε₂ from zero (eV) | Reached at rest by (eV) | At 300 K, pattern 1 (eV) | At 300 K, pattern 2 (eV) | Shift (meV) |
| --- | --- | --- | --- | --- |
| 0.01 | 2.250 | 1.862 | 1.542 | −548 ± 160 |
| 0.03 | 2.374 | 2.116 | 2.075 | −278 ± 20 |
| 0.1 | 3.047 | 2.553 | 2.610 | −466 ± 28 |
| 0.3 | 3.698 | 3.186 | 3.238 | −486 ± 26 |
| 1 | 4.718 | 4.170 | 4.235 | −515 ± 33 |
| 3 | 5.631 | 5.210 | 5.197 | −428 ± 6 |

The area in each window, in eV, shows how the motion changes the absorption there.

| Window (eV) | At rest | At 300 K |
| --- | --- | --- |
| 0.5 to 1.0 | 0.0000 | 0.0006 ± 0.0006 |
| 1.0 to 1.5 | 0.0000 | 0.0043 ± 0.0038 |
| 1.5 to 2.0 | 0.0004 | 0.0171 ± 0.0012 |
| 2.0 to 2.5 | 0.0431 | 0.0630 ± 0.0075 |
| 2.5 to 3.0 | 0.0465 | 0.1274 ± 0.0072 |
| 3.0 to 3.5 | 0.1300 | 0.2364 ± 0.0078 |
| 3.5 to 4.0 | 0.2130 | 0.3606 ± 0.0097 |
| 4.0 to 4.5 | 0.3791 | 0.5102 ± 0.0043 |
| 4.5 to 5.0 | 0.4757 | 0.9646 ± 0.0661 |
| 5.0 to 5.5 | 1.1283 | 1.9649 ± 0.0390 |

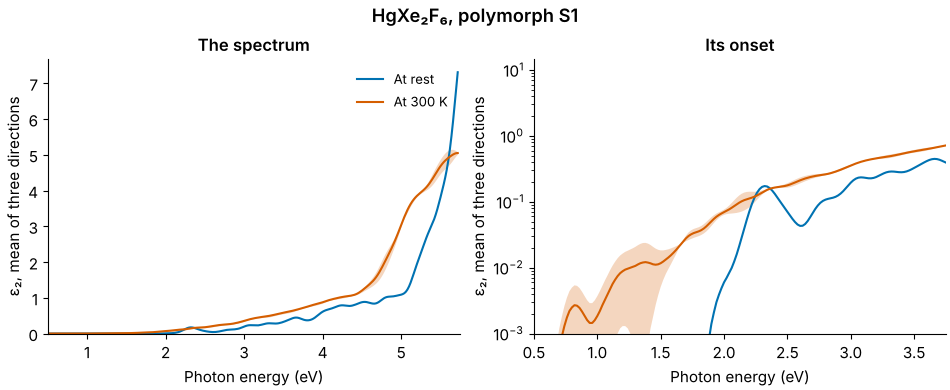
The imaginary part of the permittivity in a supercell of 108 atoms, at rest and displaced as at 300 K, on a linear and a logarithmic scale. The shading spans the two pairs of arrangements. Both curves have the same Gaussian smearing of 0.1 eV.

### Limits

The mesh's least gap at rest is 1.75 eV, against 1.74 eV at the wave vectors where the gap's shift is followed. A mesh this coarse can leave false peaks in either curve, and no finer one was tried.

The smallest areas can follow the smearing's tail and each arrangement's outermost levels, whose least gaps on the mesh are 1.20, 1.42, 0.91 and 0.79 eV. Those depend on the supercell's size, so these shifts aren't the gap's.

Electrons and holes don't interact, the gap is that of r²SCAN+rVV10, and spin–orbit coupling, thermal expansion and polar waves longer than the supercell are left out.

The bars are half the difference between two pairs of arrangements, and at least one in the last digit. They cover sampling alone, and two pairs can agree by chance.

The displacements are those of PET-MAD's harmonic phonons, and DFT's restoring work on them is 1.18 times the harmonic one.

### Wall time and hardware

VASP, r²SCAN+rVV10, self-consistent density and optical spectrum of a supercell of 108 atoms: a median of 94 min of wall time each (41 to 121 over 5 runs, to the nearest minute), on 60 virtual x86-64 CPUs of shared hosts, with one rank on each or on every other one
